# Field gradients at the nuclei: BaTi4Ge8, polymorph S1 (part 2 of 2)

Calculated with VASP (r²SCAN) and our DFT code (r²SCAN).

BaTi4Ge8 is treated as an alloy, with no charges.

## Ti5Ge4, a competing phase

The main run is in r²SCAN, on a 6×6×4 mesh of k-points. Its settings, its last cycles and its gradients are:

```
ENCUT = 600
LASPH = True
EDIFF = 7.2e-06
ISMEAR = 0
SIGMA = 0.1
METAGGA = R2SCAN
LEFG = True

       N       E                     dE             d eps       ncg     rms          rms(c)
DAV:  19    -0.552207056063E+03   -0.34962E-04   -0.16851E-04 33844   0.178E-01    0.668E-02
DAV:  20    -0.552207041197E+03    0.14866E-04   -0.44072E-05 21752   0.461E-02    0.562E-02
DAV:  21    -0.552207044723E+03   -0.35254E-05   -0.21088E-05 19316   0.318E-02
   1 F= -.55220704E+03 E0= -.55216080E+03  d E =-.924992E-01

Electric field gradients (V/A^2)
---------------------------------------------------------------------
 ion       V_xx      V_yy      V_zz      V_xy      V_xz      V_yz
---------------------------------------------------------------------
   1     -13.330    16.246    -2.915    -0.000    -4.882     0.000
   2     -13.330    16.246    -2.915    -0.000     4.882    -0.000
   3     -13.330    16.246    -2.915     0.000    -4.882    -0.000
   4     -13.330    16.246    -2.915    -0.000     4.882     0.000
   5      13.153   -20.739     7.586    -0.295    -8.802    -3.070
   6      13.153   -20.739     7.586     0.295     8.802    -3.070
   7      13.153   -20.739     7.586     0.295    -8.802     3.070
   8      13.153   -20.739     7.586    -0.295     8.802     3.070
   9      13.153   -20.739     7.586    -0.295    -8.802    -3.070
  10      13.153   -20.739     7.586     0.295     8.802    -3.070
  11      13.153   -20.739     7.586     0.295    -8.802     3.070
  12      13.153   -20.739     7.586    -0.295     8.802     3.070
  13       5.648    -1.635    -4.013   -14.273     5.855    -3.501
  14       5.648    -1.635    -4.013    14.273    -5.855    -3.501
  15       5.648    -1.635    -4.013    14.273     5.855     3.501
  16       5.648    -1.635    -4.013   -14.273    -5.855     3.501
  17       5.648    -1.635    -4.013   -14.273     5.855    -3.501
  18       5.648    -1.635    -4.013    14.273    -5.855    -3.501
  19       5.648    -1.635    -4.013    14.273     5.855     3.501
  20       5.648    -1.635    -4.013   -14.273    -5.855     3.501
  21      23.063   -11.164   -11.899     0.000    77.154    -0.000
  22      23.063   -11.164   -11.899    -0.000   -77.154     0.000
  23      23.063   -11.164   -11.899     0.000    77.154    -0.000
  24      23.063   -11.164   -11.899    -0.000   -77.154     0.000
  25     -27.292   -24.737    52.029     0.000   -25.592     0.000
  26     -27.292   -24.737    52.029    -0.000    25.592    -0.000
  27     -27.292   -24.737    52.029    -0.000   -25.592    -0.000
  28     -27.292   -24.737    52.029     0.000    25.592    -0.000
  29      54.601   -39.100   -15.502   -31.014     0.696   -47.607
  30      54.601   -39.100   -15.502    31.014    -0.696   -47.607
  31      54.601   -39.100   -15.502    31.014     0.696    47.607
  32      54.601   -39.100   -15.502   -31.014    -0.696    47.607
  33      54.601   -39.100   -15.502   -31.014     0.696   -47.607
  34      54.601   -39.100   -15.502    31.014    -0.696   -47.607
  35      54.601   -39.100   -15.502    31.014     0.696    47.607
  36      54.601   -39.100   -15.502   -31.014    -0.696    47.607
```

For an error bar it is repeated in LAK, on a 6×6×4 mesh of k-points. Its settings, its last cycles and its gradients are:

```
ENCUT = 600
LASPH = True
EDIFF = 7.2e-06
ISMEAR = 0
SIGMA = 0.1
METAGGA = LAK
LEFG = True

       N       E                     dE             d eps       ncg     rms          rms(c)
DAV:  49     0.105260494958E+03    0.53915E-04   -0.77138E-06 17232   0.348E-02    0.225E-01
DAV:  50     0.105260570081E+03    0.75123E-04   -0.51991E-05 23448   0.522E-02    0.207E-01
DAV:  51     0.105260567946E+03   -0.21344E-05   -0.22940E-05 20000   0.309E-02
   1 F= 0.10526057E+03 E0= 0.10530417E+03  d E =-.872123E-01

Electric field gradients (V/A^2)
---------------------------------------------------------------------
 ion       V_xx      V_yy      V_zz      V_xy      V_xz      V_yz
---------------------------------------------------------------------
   1     -13.043    15.811    -2.768    -0.000    -4.976     0.000
   2     -13.043    15.811    -2.768    -0.000     4.976     0.000
   3     -13.043    15.811    -2.768     0.000    -4.976    -0.000
   4     -13.043    15.811    -2.768    -0.000     4.976     0.000
   5      13.320   -20.722     7.402    -0.647    -8.704    -2.862
   6      13.320   -20.722     7.402     0.647     8.704    -2.862
   7      13.320   -20.722     7.402     0.647    -8.704     2.862
   8      13.320   -20.722     7.402    -0.647     8.704     2.862
   9      13.320   -20.722     7.402    -0.647    -8.704    -2.862
  10      13.320   -20.722     7.402     0.647     8.704    -2.862
  11      13.320   -20.722     7.402     0.647    -8.704     2.862
  12      13.320   -20.722     7.402    -0.647     8.704     2.862
  13       5.303    -1.507    -3.796   -14.477     5.877    -3.317
  14       5.303    -1.507    -3.796    14.477    -5.877    -3.317
  15       5.303    -1.507    -3.796    14.477     5.877     3.317
  16       5.303    -1.507    -3.796   -14.477    -5.877     3.317
  17       5.303    -1.507    -3.796   -14.477     5.877    -3.317
  18       5.303    -1.507    -3.796    14.477    -5.877    -3.317
  19       5.303    -1.507    -3.796    14.477     5.877     3.317
  20       5.303    -1.507    -3.796   -14.477    -5.877     3.317
  21      21.506    -6.467   -15.039    -0.000    73.060    -0.000
  22      21.506    -6.467   -15.039    -0.000   -73.060     0.000
  23      21.506    -6.467   -15.039    -0.000    73.060    -0.000
  24      21.506    -6.467   -15.039     0.000   -73.060     0.000
  25     -29.821   -19.835    49.656    -0.000   -21.633     0.000
  26     -29.821   -19.835    49.656    -0.000    21.633    -0.000
  27     -29.821   -19.835    49.656    -0.000   -21.633     0.000
  28     -29.821   -19.835    49.656     0.000    21.633     0.000
  29      51.329   -38.723   -12.606   -30.125     2.046   -48.864
  30      51.329   -38.723   -12.606    30.125    -2.046   -48.864
  31      51.329   -38.723   -12.606    30.125     2.046    48.864
  32      51.329   -38.723   -12.606   -30.125    -2.046    48.864
  33      51.329   -38.723   -12.606   -30.125     2.046   -48.864
  34      51.329   -38.723   -12.606    30.125    -2.046   -48.864
  35      51.329   -38.723   -12.606    30.125     2.046    48.864
  36      51.329   -38.723   -12.606   -30.125    -2.046    48.864
```

At Ge1, atom 21 of the table, the tensor's principal values are -11.16, -73.53 and 84.69 V/Å². As 1 V/Å² is 10²⁰ V/m², Vzz = 8.469×10²¹ V/m², and η = |-1.116 − (-7.353)|/8.469 = 0.74. Its coupling is C_Q = eQVzz/h = 0.02418 × (-196) × (8.469) = -40.138 MHz.

| Site | Atoms | Vzz (10²¹ V/m²) | η |
| --- | --- | --- | --- |
| Ti1 | 4 | +1.625 ± 0.044 | 0.88 ± 0.03 |
| Ti2 | 8 | -2.112 ± 0.003 | 0.86 ± <0.01 |
| Ti3 | 8 | +1.875 ± 0.001 | 0.37 ± 0.03 |
| Ge1 | 4 | +8.469 ± 0.615 | 0.74 ± 0.10 |
| Ge2 | 4 | +5.957 ± 0.441 | 0.17 ± 0.11 |
| Ge3 | 8 | -8.073 ± 0.047 | 0.66 ± 0.05 |

| Site | Nucleus | C_Q (MHz) | Lines with no applied or hyperfine field (MHz) |
| --- | --- | --- | --- |
| Ti1 | ⁴⁹Ti | +9.70 ± 0.26 | 1.69, 1.28, 1.91 |
| Ti2 | ⁴⁹Ti | -12.61 ± 0.02 | 2.16, 1.65, 2.49 |
| Ti3 | ⁴⁹Ti | +11.20 ± <0.01 | 1.12, 1.52, 2.37 |
| Ge1 | ⁷³Ge | -40.1 ± 2.9 | 4.9, 3.5, 4.5, 6.4 |
| Ge2 | ⁷³Ge | -28.23 ± 2.09 | 1.45, 2.28, 3.51, 4.69 |
| Ge3 | ⁷³Ge | +38.3 ± 0.2 | 4.4, 3.2, 4.4, 6.1 |

## Mössbauer parameters from our DFT code

A Mössbauer spectrum senses three things at a nucleus. The electrons' density there moves the centre of the lines, which is the isomer shift. An electric field gradient splits them through the nucleus's quadrupole moment, and a magnetic field splits them through its magnetic moment.

The VASP runs don't give the electrons' total density at a nucleus, so a second plane-wave program, our DFT code, was given the same cell and atomic positions for S1, TiGe2, BaGe2 and Ti5Ge4. It was set to use r²SCAN and HSE06, a cutoff of 500 eV, Gaussian smearing and no spin–orbit coupling, with the atoms held still. Its PAW datasets are its own defaults, not VASP's. It was given no Hubbard U. HSE06 wasn't run for S1 and Ti5Ge4, as this study leaves it out for a phase that is taken as a metal and has more than 12 atoms in its cell.

Our DFT code returns values at every nucleus. Those at Ge, which this study treats as a Mössbauer element, are listed below, rounded and with the atoms numbered as in VASP's tables. The column 'density' is the electrons' density at the nucleus in e/Å³. The last six columns are the Cartesian components of the electric field gradient in 10²¹ V/m².

```
S1, r²SCAN, 9×4×2 k-points, smearing of 0.1 eV
warnings on these values: symmetry_narrowed_by_mesh, gradients_without_spin_orbit
atom site       density       xx       yy       zz       xy       xz       yz
   9 Ge1     210070.919   -7.982   -0.688    8.670   -0.001    1.353    0.000
  10 Ge2     210063.728   -4.384   -0.388    4.773    0.000    0.000   -0.002
  11 Ge3     210075.522    2.438    5.280   -7.718    0.003    7.599   -0.004
  12 Ge4     210075.029    2.464    0.658   -3.122    0.003    7.206    0.006
  13 Ge5     210064.250   -5.713    1.616    4.097   -0.002    1.919   -0.003
  14 Ge6     210071.023   -8.112   -1.656    9.768    0.000    0.000    0.001
  15 Ge7     210068.791    5.306    4.079   -9.386    0.000    0.000   -0.003
  16 Ge8     210068.592    4.387    5.201   -9.588   -0.001   -0.465    0.005
  17 Ge1     210070.919   -7.982   -0.688    8.670    0.001   -1.353    0.000
  18 Ge9     210065.801   -5.401   -1.896    7.297    0.000    0.000   -0.001
  19 Ge3     210075.522    2.438    5.280   -7.718   -0.003   -7.599   -0.004
  20 Ge4     210075.029    2.464    0.658   -3.122   -0.003   -7.206    0.006
  21 Ge5     210064.250   -5.713    1.616    4.097    0.002   -1.919   -0.003
  22 Ge10    210070.324   -8.463   -1.092    9.555    0.000    0.000   -0.001
  23 Ge11    210067.920    6.376    3.892  -10.268    0.000    0.000    0.004
  24 Ge8     210068.592    4.387    5.201   -9.588    0.001    0.465    0.005
```

```
TiGe2, r²SCAN, 8×8×7 k-points, smearing of 0.1 eV
warnings on these values: symmetry_narrowed_by_mesh
atom site       density       xx       yy       zz       xy       xz       yz
   3 Ge1     210073.200    1.046    2.752   -3.798    0.000   -8.441    0.000
   4 Ge1     210073.200    1.046    2.752   -3.798    0.000   -8.441    0.000
   5 Ge1     210073.272    1.041    2.907   -3.948    0.000    8.340    0.000
   6 Ge1     210073.272    1.041    2.907   -3.948    0.000    8.340    0.000

TiGe2, HSE06, 6×6×5 k-points, smearing of 0.1 eV
warnings on these values: symmetry_narrowed_by_mesh, filled_band_counts_differ_across_k_points
atom site       density       xx       yy       zz       xy       xz       yz
   3 Ge1     210006.164    1.170    3.059   -4.229    0.000   -8.364    0.000
   4 Ge1     210006.164    1.170    3.059   -4.229    0.000   -8.364    0.000
   5 Ge1     210006.290    1.301    2.910   -4.211    0.000    8.530    0.000
   6 Ge1     210006.290    1.301    2.910   -4.211    0.000    8.530    0.000
```

```
BaGe2, r²SCAN, 3×2×2 k-points, smearing of 0.03 eV
warnings on these values: gradients_without_spin_orbit
atom site       density       xx       yy       zz       xy       xz       yz
   1 Ge1     210078.233   -2.218    1.369    0.849   -0.608    0.493    0.079
   2 Ge1     210078.233   -2.218    1.369    0.849    0.608    0.493   -0.079
   3 Ge1     210078.233   -2.218    1.369    0.849    0.608   -0.493    0.079
   4 Ge1     210078.233   -2.218    1.369    0.849   -0.608   -0.493   -0.079
   5 Ge1     210078.233   -2.218    1.369    0.849   -0.608    0.493    0.079
   6 Ge1     210078.233   -2.218    1.369    0.849    0.608    0.493   -0.079
   7 Ge1     210078.233   -2.218    1.369    0.849    0.608   -0.493    0.079
   8 Ge1     210078.233   -2.218    1.369    0.849   -0.608   -0.493   -0.079
   9 Ge2     210083.252   -1.408    1.372    0.036    0.000    2.142    0.000
  10 Ge2     210083.252   -1.408    1.372    0.036    0.000    2.142    0.000
  11 Ge2     210083.252   -1.408    1.372    0.036    0.000   -2.142    0.000
  12 Ge2     210083.252   -1.408    1.372    0.036    0.000   -2.142    0.000
  13 Ge3     210077.524   -3.527    1.919    1.608    0.000    1.352    0.000
  14 Ge3     210077.524   -3.527    1.919    1.608    0.000    1.352    0.000
  15 Ge3     210077.524   -3.527    1.919    1.608    0.000   -1.352    0.000
  16 Ge3     210077.524   -3.527    1.919    1.608    0.000   -1.352    0.000

BaGe2, HSE06, 3×2×2 k-points, smearing of 0.03 eV
warnings on these values: gradients_without_spin_orbit
atom site       density       xx       yy       zz       xy       xz       yz
   1 Ge1     210013.117   -2.071    1.088    0.982   -0.322    0.299    0.474
   2 Ge1     210013.117   -2.071    1.088    0.982    0.322    0.299   -0.474
   3 Ge1     210013.117   -2.071    1.088    0.982    0.322   -0.299    0.474
   4 Ge1     210013.117   -2.071    1.088    0.982   -0.322   -0.299   -0.474
   5 Ge1     210013.117   -2.071    1.088    0.982   -0.322    0.299    0.474
   6 Ge1     210013.117   -2.071    1.088    0.982    0.322    0.299   -0.474
   7 Ge1     210013.117   -2.071    1.088    0.982    0.322   -0.299    0.474
   8 Ge1     210013.117   -2.071    1.088    0.982   -0.322   -0.299   -0.474
   9 Ge2     210018.613   -2.202    1.713    0.489    0.000    2.281    0.000
  10 Ge2     210018.613   -2.202    1.713    0.489    0.000    2.281    0.000
  11 Ge2     210018.613   -2.202    1.713    0.489    0.000   -2.281    0.000
  12 Ge2     210018.613   -2.202    1.713    0.489    0.000   -2.281    0.000
  13 Ge3     210012.377   -3.400    2.335    1.065    0.000    1.054    0.000
  14 Ge3     210012.377   -3.400    2.335    1.065    0.000    1.054    0.000
  15 Ge3     210012.377   -3.400    2.335    1.065    0.000   -1.054    0.000
  16 Ge3     210012.377   -3.400    2.335    1.065    0.000   -1.054    0.000
```

```
Ti5Ge4, r²SCAN, 5×5×3 k-points, smearing of 0.1 eV
warnings on these values: none
atom site       density       xx       yy       zz       xy       xz       yz
  21 Ge1     210063.388    2.493   -1.340   -1.153    0.000    8.205    0.000
  22 Ge1     210063.388    2.493   -1.340   -1.153    0.000   -8.205    0.000
  23 Ge1     210063.388    2.493   -1.340   -1.153    0.000    8.205    0.000
  24 Ge1     210063.388    2.493   -1.340   -1.153    0.000   -8.205    0.000
  25 Ge2     210062.810   -2.759   -2.645    5.404    0.000   -2.743    0.000
  26 Ge2     210062.810   -2.759   -2.645    5.404    0.000    2.743    0.000
  27 Ge2     210062.810   -2.759   -2.645    5.404    0.000   -2.743    0.000
  28 Ge2     210062.810   -2.759   -2.645    5.404    0.000    2.743    0.000
  29 Ge3     210064.695    5.701   -4.135   -1.566   -3.423    0.019   -4.811
  30 Ge3     210064.695    5.701   -4.135   -1.566    3.423   -0.019   -4.811
  31 Ge3     210064.695    5.701   -4.135   -1.566    3.423    0.019    4.811
  32 Ge3     210064.695    5.701   -4.135   -1.566   -3.423   -0.019    4.811
  33 Ge3     210064.695    5.701   -4.135   -1.566   -3.423    0.019   -4.811
  34 Ge3     210064.695    5.701   -4.135   -1.566    3.423   -0.019   -4.811
  35 Ge3     210064.695    5.701   -4.135   -1.566    3.423    0.019    4.811
  36 Ge3     210064.695    5.701   -4.135   -1.566   -3.423   -0.019    4.811
```

The warning gradients_without_spin_orbit means that spin–orbit coupling, which was left out, can change the field gradients at and near heavy atoms. The warning filled_band_counts_differ_across_k_points means that more bands are filled at some k-points than at others, as in a metal. The warning symmetry_narrowed_by_mesh means that the k-mesh has less symmetry than the crystal and the electrons take the mesh's, so like atoms can differ and a gradient can gain parts that the crystal's symmetry forbids.

Where a site has several atoms, its value is their mean. Where r²SCAN gives a and HSE06 gives b, the result is (a + b)/2 ± |a − b|/2. That ± shows how much the choice of functional matters, together with the k-mesh where the two runs' meshes differ. It leaves out any error that both runs share, such as from the structure or from the atoms' vibrations. A value that rests on one functional names it and has no ±, which doesn't make it more certain.

The isomer shift between two sites of one isotope is δ = α Δρ, where Δρ is the difference between the electrons' densities at their nuclei. The factor α depends on how the nucleus's size changes when it is excited, and can have either sign. These runs don't give α, so no shift is stated in mm/s, and whether a spectrometer would resolve two sites is left open. The ratios between one element's differences in density are still those between its differences in isomer shift. A measured line also moves with the atoms' vibrations (the second-order Doppler shift), which isn't included.

Nearly all of the density at a nucleus comes from the innermost shells, which bonding hardly changes, and its total depends on the functional. So a difference is only taken within one functional, from a calculated site that serves as the element's zero. The zero for Ge is Ge1 of TiGe2. There r²SCAN's total minus HSE06's is 210073.236 − 210006.227 = +67.009 e/Å³.

| Phase | Site | Atoms | r²SCAN | HSE06 | Density difference Δρ (e/Å³) |
| --- | --- | --- | --- | --- | --- |
| S1 | Ge1 | 2 | 210070.919 − 210073.236 = -2.317 | none | -2.32 (r²SCAN) |
| S1 | Ge2 | 1 | 210063.728 − 210073.236 = -9.508 | none | -9.51 (r²SCAN) |
| S1 | Ge3 | 2 | 210075.522 − 210073.236 = +2.286 | none | +2.29 (r²SCAN) |
| S1 | Ge4 | 2 | 210075.029 − 210073.236 = +1.793 | none | +1.79 (r²SCAN) |
| S1 | Ge5 | 2 | 210064.250 − 210073.236 = -8.986 | none | -8.99 (r²SCAN) |
| S1 | Ge6 | 1 | 210071.023 − 210073.236 = -2.213 | none | -2.21 (r²SCAN) |
| S1 | Ge7 | 1 | 210068.791 − 210073.236 = -4.445 | none | -4.45 (r²SCAN) |
| S1 | Ge8 | 2 | 210068.592 − 210073.236 = -4.644 | none | -4.64 (r²SCAN) |
| S1 | Ge9 | 1 | 210065.801 − 210073.236 = -7.435 | none | -7.43 (r²SCAN) |
| S1 | Ge10 | 1 | 210070.324 − 210073.236 = -2.912 | none | -2.91 (r²SCAN) |
| S1 | Ge11 | 1 | 210067.920 − 210073.236 = -5.316 | none | -5.32 (r²SCAN) |
| TiGe2 | Ge1 | 4 | 210073.236 − 210073.236 = +0.000 | 210006.227 − 210006.227 = +0.000 | 0 (by definition) |
| BaGe2 | Ge1 | 8 | 210078.233 − 210073.236 = +4.997 | 210013.117 − 210006.227 = +6.890 | +5.94 ± 0.95 |
| BaGe2 | Ge2 | 4 | 210083.252 − 210073.236 = +10.016 | 210018.613 − 210006.227 = +12.386 | +11.20 ± 1.18 |
| BaGe2 | Ge3 | 4 | 210077.524 − 210073.236 = +4.288 | 210012.377 − 210006.227 = +6.150 | +5.22 ± 0.93 |
| Ti5Ge4 | Ge1 | 4 | 210063.388 − 210073.236 = -9.848 | none | -9.85 (r²SCAN) |
| Ti5Ge4 | Ge2 | 4 | 210062.810 − 210073.236 = -10.426 | none | -10.43 (r²SCAN) |
| Ti5Ge4 | Ge3 | 8 | 210064.695 − 210073.236 = -8.541 | none | -8.54 (r²SCAN) |

Among the sites of Ge in S1, Ge2 and Ge3 lie farthest apart in density, and so in isomer shift. Their difference is 210063.728 − 210075.522 = -11.794 e/Å³ in r²SCAN. Between S1 and a competing phase, the two sites of Ge in the table that an isomer shift would separate least are Ge2 of S1 and Ge1 of Ti5Ge4. Their difference is 210063.728 − 210063.388 = +0.340 e/Å³ in r²SCAN.

The field gradient sets the quadrupole splitting, and our DFT code's is a second program's value to set beside VASP's. Each atom's tensor above is diagonalised by itself, and the site's eigenvalues are named so that |Vzz| ≥ |Vyy| ≥ |Vxx|. The asymmetry is η = (Vxx − Vyy)/Vzz. The eigenvalues are in 10²¹ V/m².

| Phase | Site | Functional | Vxx | Vyy | Vzz | η |
| --- | --- | --- | --- | --- | --- | --- |
| S1 | Ge1 | r²SCAN | -0.688 | -8.091 | +8.779 | (-0.688 − (-8.091))/8.779 = 0.843 |
| S1 | Ge2 | r²SCAN | -0.388 | -4.384 | +4.773 | (-0.388 − (-4.384))/4.773 = 0.837 |
| S1 | Ge3 | r²SCAN | +5.280 | +6.500 | -11.780 | (5.280 − 6.500)/(-11.780) = 0.104 |
| S1 | Ge4 | r²SCAN | +0.658 | +7.399 | -8.057 | (0.658 − 7.399)/(-8.057) = 0.837 |
| S1 | Ge5 | r²SCAN | +1.616 | +4.459 | -6.075 | (1.616 − 4.459)/(-6.075) = 0.468 |
| S1 | Ge6 | r²SCAN | -1.656 | -8.112 | +9.768 | (-1.656 − (-8.112))/9.768 = 0.661 |
| S1 | Ge7 | r²SCAN | +4.079 | +5.306 | -9.386 | (4.079 − 5.306)/(-9.386) = 0.131 |
| S1 | Ge8 | r²SCAN | +4.402 | +5.201 | -9.603 | (4.402 − 5.201)/(-9.603) = 0.083 |
| S1 | Ge9 | r²SCAN | -1.896 | -5.401 | +7.297 | (-1.896 − (-5.401))/7.297 = 0.480 |
| S1 | Ge10 | r²SCAN | -1.092 | -8.463 | +9.555 | (-1.092 − (-8.463))/9.555 = 0.771 |
| S1 | Ge11 | r²SCAN | +3.892 | +6.376 | -10.268 | (3.892 − 6.376)/(-10.268) = 0.242 |
| TiGe2 | Ge1 | r²SCAN | +2.830 | +7.329 | -10.158 | (2.830 − 7.329)/(-10.158) = 0.443 |
| TiGe2 | Ge1 | HSE06 | +2.984 | +7.384 | -10.369 | (2.984 − 7.384)/(-10.369) = 0.424 |
| BaGe2 | Ge1 | r²SCAN | +0.926 | +1.469 | -2.395 | (0.926 − 1.469)/(-2.395) = 0.227 |
| BaGe2 | Ge1 | HSE06 | +0.629 | +1.512 | -2.142 | (0.629 − 1.512)/(-2.142) = 0.412 |
| BaGe2 | Ge2 | r²SCAN | +1.372 | +1.574 | -2.946 | (1.372 − 1.574)/(-2.946) = 0.069 |
| BaGe2 | Ge2 | HSE06 | +1.713 | +1.792 | -3.505 | (1.713 − 1.792)/(-3.505) = 0.023 |
| BaGe2 | Ge3 | r²SCAN | +1.919 | +1.942 | -3.861 | (1.919 − 1.942)/(-3.861) = 0.006 |
| BaGe2 | Ge3 | HSE06 | +1.301 | +2.335 | -3.636 | (1.301 − 2.335)/(-3.636) = 0.284 |
| Ti5Ge4 | Ge1 | r²SCAN | -1.340 | -7.735 | +9.075 | (-1.340 − (-7.735))/9.075 = 0.705 |
| Ti5Ge4 | Ge2 | r²SCAN | -2.645 | -3.595 | +6.240 | (-2.645 − (-3.595))/6.240 = 0.152 |
| Ti5Ge4 | Ge3 | r²SCAN | +1.284 | +7.082 | -8.365 | (1.284 − 7.082)/(-8.365) = 0.693 |

Taken together, the runs give these gradients.

| Phase | Site | Atoms | Vzz (10²¹ V/m²) | η |
| --- | --- | --- | --- | --- |
| S1 | Ge1 | 2 | +8.78 (r²SCAN) | 0.84 (r²SCAN) |
| S1 | Ge2 | 1 | +4.77 (r²SCAN) | 0.84 (r²SCAN) |
| S1 | Ge3 | 2 | -11.78 (r²SCAN) | 0.10 (r²SCAN) |
| S1 | Ge4 | 2 | -8.06 (r²SCAN) | 0.84 (r²SCAN) |
| S1 | Ge5 | 2 | -6.08 (r²SCAN) | 0.47 (r²SCAN) |
| S1 | Ge6 | 1 | +9.77 (r²SCAN) | 0.66 (r²SCAN) |
| S1 | Ge7 | 1 | -9.39 (r²SCAN) | 0.13 (r²SCAN) |
| S1 | Ge8 | 2 | -9.60 (r²SCAN) | 0.08 (r²SCAN) |
| S1 | Ge9 | 1 | +7.30 (r²SCAN) | 0.48 (r²SCAN) |
| S1 | Ge10 | 1 | +9.55 (r²SCAN) | 0.77 (r²SCAN) |
| S1 | Ge11 | 1 | -10.27 (r²SCAN) | 0.24 (r²SCAN) |
| TiGe2 | Ge1 | 4 | -10.26 ± 0.11 | 0.43 ± 0.01 |
| BaGe2 | Ge1 | 8 | -2.27 ± 0.13 | 0.32 ± 0.09 |
| BaGe2 | Ge2 | 4 | -3.23 ± 0.28 | 0.05 ± 0.02 |
| BaGe2 | Ge3 | 4 | -3.75 ± 0.11 | 0.14 ± 0.14 |
| Ti5Ge4 | Ge1 | 4 | +9.07 (r²SCAN) | 0.70 (r²SCAN) |
| Ti5Ge4 | Ge2 | 4 | +6.24 (r²SCAN) | 0.15 (r²SCAN) |
| Ti5Ge4 | Ge3 | 8 | -8.37 (r²SCAN) | 0.69 (r²SCAN) |

The DFT code runs printed above had no spin, so they give no magnetic field at a nucleus.

## Pictures

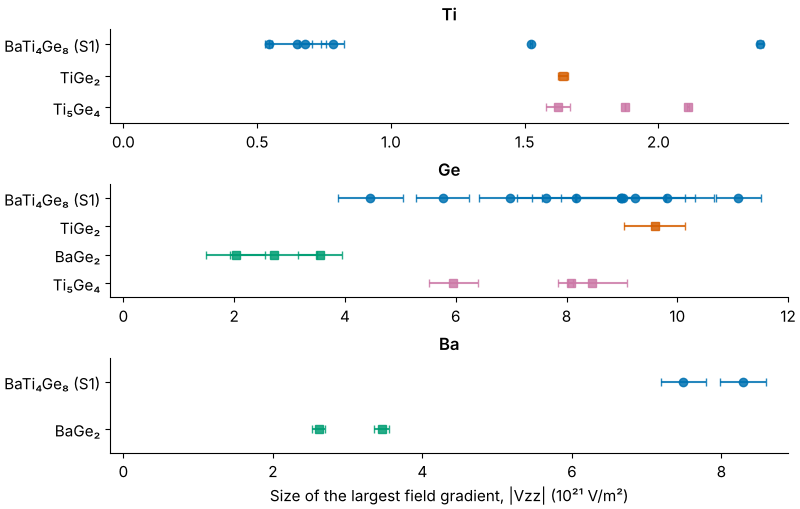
The size of the largest principal field gradient, |Vzz|, at each site of BaTi4Ge8 (S1), as circles, and of its competing phases, as squares, in VASP's r²SCAN. A bar is the change to LAK. Each element has its own scale.

Each is the whole time from the start to the converged result. Like runs can differ several times over from one machine to another.

```
Our DFT code, r²SCAN, densities at the nuclei, BaTi4Ge8 (S1), 26 atoms, 500 eV, 9×4×2 k-points: 1.0 min on 16 virtual CPU cores (Intel(R) Xeon(R) Processor @ 2.30GHz)
Our DFT code, r²SCAN, densities at the nuclei, TiGe2, 6 atoms, 500 eV, 8×8×7 k-points: 0.15 min on 16 virtual CPU cores (Intel(R) Xeon(R) Processor @ 2.50GHz)
Our DFT code, HSE06, densities at the nuclei, TiGe2, 6 atoms, 500 eV, 6×6×5 k-points: 1.2 min on 16 virtual CPU cores (Intel(R) Xeon(R) Processor @ 2.50GHz)
Our DFT code, r²SCAN, densities at the nuclei, BaGe2, 24 atoms, 500 eV, 3×2×2 k-points: 0.37 min on 16 virtual CPU cores (Intel(R) Xeon(R) Processor @ 2.50GHz)
Our DFT code, HSE06, densities at the nuclei, BaGe2, 24 atoms, 500 eV, 3×2×2 k-points: 8.3 min on 16 virtual CPU cores (Intel(R) Xeon(R) Processor @ 2.50GHz)
Our DFT code, r²SCAN, densities at the nuclei, Ti5Ge4, 36 atoms, 500 eV, 5×5×3 k-points: 0.72 min on 16 virtual CPU cores (Intel(R) Xeon(R) Processor @ 2.30GHz)
```

## Warnings and later runs

These are from the report's output for this calculation, and apply here too.

Warning: VASP freezes the atoms' inner shells, so their response is missing from its field gradients, and from their ±. In tests with a second program, our DFT code, freezing them usually left the gradients too small at Ge, often by more than such a ±. Any quadrupole coupling, splitting or resonance there would share that error.

Further known sources of error: the mesh of k-points or wave vectors; the PAW files or their frozen cores.
